# Powder patterns and thermal motion: Cs5K5Rb6Tl5Au6Cl18F9, polymorph F1

DFT here is VASP in r²SCAN+rVV10.

The nominal charges in Cs5K5Rb6Tl5Au6Cl18F9 are Cs +1, K +1, Rb +1, Tl +1, Au +1, Cl -1 and F -1.

The phonons here are calculated in the learned interatomic potential that was used for the structure search.

A powder pattern is how a laboratory would recognise the phase. The lines' places follow from the cell by Bragg's law, λ = 2d sin θ, and their strengths from the structure factor F = Σ f·exp(−2π² g·U·g)·exp(2πi g·r), summed over the atoms. Here g is the reciprocal vector of length 1/d, r an atom's place, U its tensor of mean square displacements, and f its scattering strength. For X-rays f starts at the atomic number and falls with sin θ/λ, and for neutrons it's a fixed length, which doesn't grow with the atomic number. Both come from standard tables for neutral, natural atoms. The wavelength is set to λ = 1.5406 Å (copper Kα₁) throughout.

Polymorph F1 is an ensemble of orderings. Patterns were simulated for ordering F1-176 (P1, 54 atoms) and ordering F1-1 (P1, 54 atoms), which stand for 93% and 7% of its weight at 300 K, each for itself and for any uncalculated orderings that are assigned to it. The drawn pattern is their sum with those weights. Each is a periodic ordering, so disorder within a crystal isn't included.

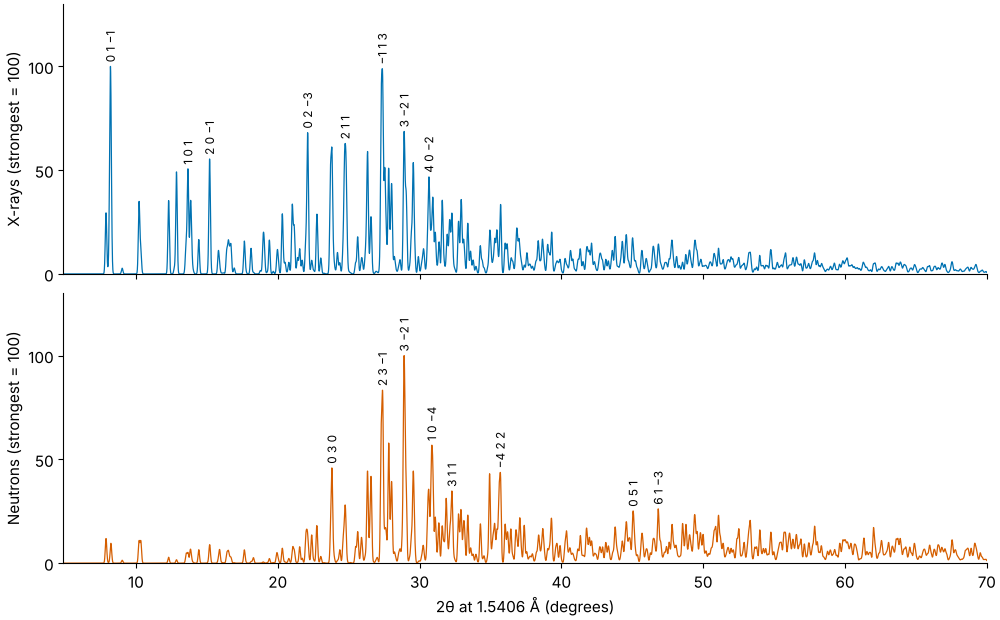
The calculated powder pattern of ordering F1-176 and ordering F1-1, added by their weights as separate crystallites, for X-rays (top) and neutrons (bottom). Lines are given a full width of 0.12°, and some strong peaks are labelled, in the conventional cell of ordering F1-176, by the reflection that adds the most at their top.

## Ordering F1-176

DFT's static cell, in P1, has a = 11.528, b = 12.563 and c = 12.951 Å, with α = 115.9°, β = 110.6° and γ = 90.2°. The thermal strain comes from the learned potential's phonons in twelve strained cells. To first order it is the elastic compliance times Σ E·γ/V, where E is a mode's energy with its zero-point part, γ its Grüneisen tensor and V the volume. At 300 K that gives 1.89%, 1.35% and 1.41% along a, b and c. The cell then has a = 11.744, b = 12.732 and c = 13.132 Å, with α = 116.8°, β = 111.0° and γ = 88.9°, which is 3.9% larger in volume. The fractional coordinates are left as DFT's.

### Thermal motion

An atom of mass m has U = Σ E·e·e*/(m·ω²), averaged over the mesh's wave vectors and summed over the branches, where E is a mode's energy with its zero-point part and e the atom's part of its eigenvector. These come from the learned potential's harmonic phonons, on a mesh of 6×6×6. A finite mesh misses a little of the longest waves' motion. At 300 K the distinct sites have the following, in Å², with B = 8π²U for the mean.

| Element and Wyckoff letter | x | y | z | Least U | Middle | Greatest | Mean U | B |
| --- | --- | --- | --- | --- | --- | --- | --- | --- |
| Rb a | 0.8136 | 0.7400 | 0.4325 | 0.0255 | 0.0317 | 0.0440 | 0.0337 | 2.66 |
| Cs a | 0.4866 | 0.9787 | 0.6033 | 0.0279 | 0.0373 | 0.0417 | 0.0356 | 2.81 |
| Cl a | 0.6489 | 0.7523 | 0.5903 | 0.0257 | 0.0313 | 0.0377 | 0.0316 | 2.49 |
| Cl a | 0.7982 | 0.1164 | 0.8375 | 0.0343 | 0.0447 | 0.0815 | 0.0535 | 4.22 |
| Cl a | 0.2234 | 0.0621 | 0.4648 | 0.0339 | 0.0360 | 0.0815 | 0.0505 | 3.99 |
| Cs a | 0.7624 | 0.3028 | 0.1156 | 0.0273 | 0.0366 | 0.0521 | 0.0387 | 3.05 |
| Au a | 0.8589 | 0.0645 | 0.6735 | 0.0274 | 0.0361 | 0.0414 | 0.0350 | 2.76 |
| Au a | 0.4583 | 0.4511 | 0.9727 | 0.0333 | 0.0464 | 0.0918 | 0.0572 | 4.51 |
| Cl a | 0.3619 | 0.3847 | 0.7618 | 0.0525 | 0.0740 | 0.1148 | 0.0805 | 6.35 |
| F a | 0.0217 | 0.2437 | 0.1923 | 0.0286 | 0.0381 | 0.0594 | 0.0420 | 3.32 |
| Cl a | 0.2332 | 0.6907 | 0.9578 | 0.0241 | 0.0439 | 0.0719 | 0.0466 | 3.68 |
| Tl a | 0.6576 | 0.4217 | 0.8063 | 0.0305 | 0.0402 | 0.0884 | 0.0531 | 4.19 |
| Rb a | 0.1439 | 0.8850 | 0.1742 | 0.0294 | 0.0307 | 0.0599 | 0.0400 | 3.16 |
| Tl a | 0.5516 | 0.6881 | 0.9654 | 0.0308 | 0.0353 | 0.0459 | 0.0373 | 2.95 |
| F a | 0.5566 | 0.4585 | 0.6432 | 0.0317 | 0.0489 | 0.0515 | 0.0440 | 3.48 |
| Cl a | 0.8375 | 0.6086 | 0.1534 | 0.0369 | 0.0558 | 0.0767 | 0.0565 | 4.46 |
| F a | 0.5638 | 0.8958 | 0.0425 | 0.0283 | 0.0374 | 0.0596 | 0.0418 | 3.30 |
| Au a | 0.8457 | 0.7894 | 0.1516 | 0.0297 | 0.0355 | 0.0680 | 0.0444 | 3.51 |
| Tl a | 0.1488 | 0.4437 | 0.2945 | 0.0246 | 0.0314 | 0.0774 | 0.0445 | 3.51 |
| Cs a | 0.0018 | 0.2424 | 0.4081 | 0.0260 | 0.0300 | 0.0684 | 0.0414 | 3.27 |
| Cl a | 0.8710 | 0.9709 | 0.1528 | 0.0343 | 0.0416 | 0.0874 | 0.0544 | 4.30 |
| F a | 0.2220 | 0.4208 | 0.4793 | 0.0248 | 0.0280 | 0.0406 | 0.0311 | 2.46 |
| F a | 0.6803 | 0.2598 | 0.2766 | 0.0287 | 0.0395 | 0.0894 | 0.0525 | 4.15 |
| Rb a | 0.1751 | 0.5834 | 0.6699 | 0.0209 | 0.0398 | 0.0570 | 0.0392 | 3.10 |
| Tl a | 0.1255 | 0.7859 | 0.4125 | 0.0232 | 0.0371 | 0.0607 | 0.0403 | 3.19 |
| Au a | 0.9600 | 0.7734 | 0.7900 | 0.0329 | 0.0370 | 0.1113 | 0.0604 | 4.77 |
| Cl a | 0.9462 | 0.5179 | 0.4139 | 0.0237 | 0.0316 | 0.0526 | 0.0360 | 2.84 |
| F a | 0.4174 | 0.7196 | 0.7947 | 0.0213 | 0.0403 | 0.0819 | 0.0478 | 3.78 |
| Cl a | 0.5602 | 0.5094 | 0.1813 | 0.0311 | 0.0331 | 0.0932 | 0.0524 | 4.14 |
| K a | 0.3438 | 0.9100 | 0.9247 | 0.0289 | 0.0308 | 0.0429 | 0.0342 | 2.70 |
| Rb a | 0.1972 | 0.1521 | 0.7358 | 0.0328 | 0.0380 | 0.0681 | 0.0463 | 3.66 |
| Tl a | 0.0564 | 0.0850 | 0.0185 | 0.0287 | 0.0361 | 0.0488 | 0.0379 | 2.99 |
| Cl a | 0.0692 | 0.8548 | 0.7152 | 0.0370 | 0.0602 | 0.1078 | 0.0683 | 5.40 |
| Cl a | 0.4694 | 0.1058 | 0.8951 | 0.0343 | 0.0384 | 0.0401 | 0.0376 | 2.97 |
| Cl a | 0.9145 | 0.0150 | 0.5061 | 0.0315 | 0.0388 | 0.0756 | 0.0486 | 3.84 |
| K a | 0.4474 | 0.2770 | 0.1644 | 0.0265 | 0.0319 | 0.0558 | 0.0381 | 3.01 |
| Au a | 0.4078 | 0.7589 | 0.1389 | 0.0249 | 0.0321 | 0.0403 | 0.0324 | 2.56 |
| Cs a | 0.0464 | 0.5147 | 0.0092 | 0.0279 | 0.0421 | 0.0533 | 0.0411 | 3.24 |
| Cl a | 0.1758 | 0.2736 | 0.0029 | 0.0354 | 0.0422 | 0.0777 | 0.0517 | 4.09 |
| F a | 0.1971 | 0.7119 | 0.2440 | 0.0304 | 0.0322 | 0.0485 | 0.0370 | 2.92 |
| Cl a | 0.8590 | 0.6840 | 0.8637 | 0.0469 | 0.0578 | 0.1478 | 0.0842 | 6.65 |
| K a | 0.3998 | 0.6359 | 0.3333 | 0.0250 | 0.0290 | 0.0417 | 0.0319 | 2.52 |
| Rb a | 0.6499 | 0.0529 | 0.2797 | 0.0266 | 0.0359 | 0.0507 | 0.0377 | 2.98 |
| K a | 0.3756 | 0.2822 | 0.4498 | 0.0257 | 0.0378 | 0.0506 | 0.0380 | 3.00 |
| Cl a | 0.5644 | 0.8418 | 0.3328 | 0.0275 | 0.0393 | 0.0552 | 0.0407 | 3.21 |
| Cl a | 0.6140 | 0.1870 | 0.5488 | 0.0304 | 0.0462 | 0.0562 | 0.0443 | 3.50 |
| Cl a | 0.3363 | 0.0727 | 0.1845 | 0.0268 | 0.0345 | 0.0486 | 0.0367 | 2.89 |
| Au a | 0.8216 | 0.2810 | 0.6394 | 0.0268 | 0.0303 | 0.0468 | 0.0346 | 2.73 |
| Cs a | 0.7008 | 0.4672 | 0.4984 | 0.0247 | 0.0340 | 0.0516 | 0.0368 | 2.90 |
| K a | 0.4273 | 0.5985 | 0.5831 | 0.0233 | 0.0303 | 0.0343 | 0.0293 | 2.31 |
| F a | 0.4102 | 0.4364 | 0.3600 | 0.0250 | 0.0315 | 0.0962 | 0.0509 | 4.02 |
| Cl a | 0.0232 | 0.3786 | 0.7120 | 0.0309 | 0.0421 | 0.0670 | 0.0467 | 3.68 |
| F a | 0.3238 | 0.7489 | 0.5113 | 0.0269 | 0.0367 | 0.0566 | 0.0401 | 3.16 |
| Rb a | 0.6546 | 0.8939 | 0.8726 | 0.0292 | 0.0400 | 0.1070 | 0.0587 | 4.64 |

| T (K) | Mean U of Rb | Mean U of Cs | Mean U of Cl | Mean U of Au | Mean U of F | Mean U of Tl | Mean U of K |
| --- | --- | --- | --- | --- | --- | --- | --- |
| 0 | 0.0036 | 0.0028 | 0.0052 | 0.0025 | 0.0063 | 0.0025 | 0.0044 |
| 100 | 0.0146 | 0.0132 | 0.0180 | 0.0148 | 0.0160 | 0.0144 | 0.0123 |
| 200 | 0.0285 | 0.0259 | 0.0344 | 0.0294 | 0.0293 | 0.0285 | 0.0231 |
| 300 | 0.0426 | 0.0387 | 0.0511 | 0.0440 | 0.0430 | 0.0426 | 0.0343 |
| 400 | 0.0567 | 0.0516 | 0.0680 | 0.0586 | 0.0570 | 0.0568 | 0.0455 |
| 600 | 0.0850 | 0.0773 | 0.1017 | 0.0879 | 0.0850 | 0.0851 | 0.0681 |
| 900 | 0.1275 | 0.1159 | 0.1524 | 0.1318 | 0.1273 | 0.1277 | 0.1020 |

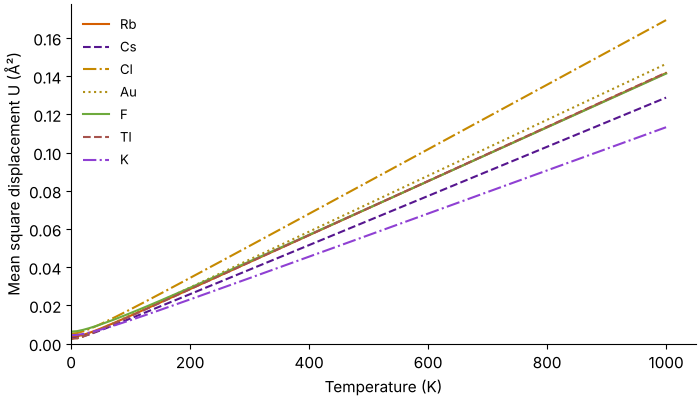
The harmonic mean square displacement along one direction in ordering F1-176, averaged over directions and over each element's atoms. What remains at 0 K is zero-point motion.

### The strongest X-ray line, worked through

For −2 2 2, d = 3.2639 Å, so 2θ = 27.30° and sin θ/λ = 0.1532 per Å. Each element's sum is over its atoms in the calculated cell of 54, and holds their phases and thermal factors.

| Element | f (electrons) | Sum, real part | Imaginary part |
| --- | --- | --- | --- |
| Rb | 31.52 | −0.363 | 1.304 |
| Cs | 47.08 | −0.330 | 2.215 |
| Cl | 13.49 | 1.320 | 4.267 |
| Au | 71.13 | 2.679 | 1.233 |
| F | 7.51 | 0.580 | −2.224 |
| Tl | 72.64 | 2.603 | 3.692 |
| K | 15.15 | 1.315 | −0.427 |

Adding f times each sum gives |F| = 665.4 electrons. The line's strength is |F|² times the number of equivalent reflections, 2, times the Lorentz and polarisation factor (1 + cos²2θ)/(sin²θ·cos θ) = 33.1. Neutrons have the same form without the factor 1 + cos²2θ.

### Lines

From 2θ = 3.1° to 70°, 1021 distinct reflections reach 1% of the strongest for X-rays or for neutrons. These are the 150 strongest. Reflections that overlap are listed apart.

| h k l | d (Å) | 2θ (°) | Equivalents | X-ray F (electrons) | X-ray strength (strongest = 100) | Neutron F (fm) | Neutron strength (strongest = 100) |
| --- | --- | --- | --- | --- | --- | --- | --- |
| 0 1 0 | 11.1969 | 7.89 | 2 | 125.5 | 45.2 | 17.8 | 16.0 |
| 1 0 0 | 10.8056 | 8.18 | 2 | 160.2 | 68.4 | 3.8 | 0.7 |
| 0 0 1 | 10.7868 | 8.19 | 2 | 107.7 | 30.8 | 2.7 | 0.4 |
| 0 1 −1 | 10.7259 | 8.24 | 2 | 175.7 | 81.2 | 16.2 | 12.2 |
| 1 1 −1 | 8.6480 | 10.22 | 2 | 176.7 | 53.1 | 22.0 | 14.6 |
| 1 −1 0 | 8.5403 | 10.35 | 2 | 93.3 | 14.4 | 21.7 | 13.9 |
| 1 1 0 | 7.1849 | 12.31 | 2 | 214.1 | 53.6 | 13.6 | 3.8 |
| 1 −1 1 | 6.8774 | 12.86 | 2 | 269.8 | 77.8 | 11.1 | 2.4 |
| −1 1 1 | 6.5279 | 13.55 | 2 | 135.4 | 17.6 | 19.0 | 6.2 |
| 1 0 1 | 6.4719 | 13.67 | 2 | 288.3 | 78.5 | 20.2 | 6.9 |
| 0 1 1 | 6.3954 | 13.84 | 2 | 158.4 | 23.1 | 20.4 | 6.9 |
| 1 1 −2 | 6.3810 | 13.87 | 2 | 164.0 | 24.7 | 10.8 | 1.9 |
| 0 2 −1 | 6.3573 | 13.92 | 2 | 134.4 | 16.4 | 12.1 | 2.4 |
| 0 1 −2 | 6.1318 | 14.43 | 2 | 170.0 | 24.4 | 24.4 | 9.0 |
| 2 0 −1 | 5.8301 | 15.18 | 2 | 244.7 | 45.6 | 16.9 | 3.9 |
| 1 0 −2 | 5.8213 | 15.21 | 2 | 235.3 | 42.1 | 25.1 | 8.7 |
| 0 2 0 | 5.5985 | 15.82 | 2 | 155.2 | 16.9 | 13.5 | 2.3 |
| 0 2 −2 | 5.3629 | 16.52 | 2 | 175.9 | 19.9 | 22.2 | 5.8 |
| 2 1 −1 | 5.3316 | 16.61 | 2 | 135.0 | 11.6 | 14.4 | 2.4 |
| 1 2 −2 | 5.3028 | 16.71 | 2 | 176.9 | 19.6 | 17.5 | 3.5 |
| 2 1 −2 | 5.0219 | 17.65 | 2 | 205.4 | 23.6 | 28.1 | 8.1 |
| 2 0 −2 | 4.8928 | 18.12 | 2 | 188.0 | 18.8 | 8.8 | 0.7 |
| 1 −1 2 | 4.6746 | 18.97 | 2 | 219.8 | 23.3 | 9.3 | 0.8 |
| 1 2 0 | 4.6559 | 19.05 | 2 | 194.7 | 18.2 | 4.3 | 0.2 |
| 2 1 0 | 4.5693 | 19.41 | 2 | 236.6 | 25.8 | 19.3 | 3.2 |
| 2 −1 1 | 4.4402 | 19.98 | 2 | 188.4 | 15.4 | 21.3 | 3.6 |
| −1 2 1 | 4.3667 | 20.32 | 2 | 321.2 | 43.2 | 35.2 | 9.6 |
| 1 2 −3 | 4.2235 | 21.02 | 2 | 326.6 | 41.7 | 17.8 | 2.3 |
| 0 3 −1 | 4.1979 | 21.15 | 2 | 211.6 | 17.3 | 17.3 | 2.1 |
| 2 2 −1 | 4.1926 | 21.17 | 2 | 208.9 | 16.8 | 28.5 | 5.8 |
| 0 1 2 | 4.1483 | 21.40 | 2 | 172.7 | 11.2 | 6.5 | 0.3 |
| 0 3 −2 | 4.1206 | 21.55 | 2 | 226.6 | 19.1 | 40.5 | 11.4 |
| 2 1 −3 | 4.0385 | 21.99 | 2 | 182.3 | 11.8 | 45.0 | 13.5 |
| 0 1 −3 | 4.0262 | 22.06 | 2 | 211.8 | 15.8 | 39.4 | 10.3 |
| 0 2 −3 | 4.0166 | 22.11 | 2 | 508.5 | 90.9 | 41.6 | 11.4 |
| 1 −3 1 | 3.9673 | 22.39 | 2 | 169.6 | 9.9 | 53.9 | 18.7 |
| 3 0 −1 | 3.9065 | 22.74 | 2 | 268.3 | 23.9 | 53.9 | 18.1 |
| −2 2 1 | 3.8996 | 22.79 | 2 | 198.9 | 13.1 | 15.0 | 1.4 |
| 1 0 −3 | 3.8994 | 22.79 | 2 | 185.8 | 11.4 | 36.0 | 8.1 |
| 3 0 −2 | 3.7487 | 23.72 | 2 | 428.6 | 55.8 | 12.2 | 0.9 |
| 2 0 −3 | 3.7448 | 23.74 | 2 | 226.8 | 15.6 | 62.0 | 22.1 |
| 0 3 0 | 3.7323 | 23.82 | 2 | 435.6 | 57.1 | 74.8 | 31.9 |
| 1 −3 0 | 3.7304 | 23.83 | 2 | 203.2 | 12.4 | 36.7 | 7.7 |
| 3 1 −2 | 3.7301 | 23.84 | 2 | 197.8 | 11.8 | 55.7 | 17.7 |
| 3 1 −1 | 3.6732 | 24.21 | 2 | 234.1 | 16.0 | 16.4 | 1.5 |
| 3 −1 0 | 3.6139 | 24.61 | 2 | 220.4 | 13.7 | 48.5 | 12.6 |
| 3 0 0 | 3.6019 | 24.70 | 2 | 301.7 | 25.4 | 41.3 | 9.1 |
| 1 2 1 | 3.5991 | 24.72 | 2 | 358.9 | 35.9 | 17.8 | 1.7 |
| 2 2 0 | 3.5924 | 24.76 | 2 | 279.1 | 21.6 | 65.6 | 22.8 |
| 2 1 1 | 3.5852 | 24.81 | 2 | 464.3 | 59.6 | 43.8 | 10.1 |
| 0 3 −3 | 3.5753 | 24.88 | 2 | 262.4 | 18.9 | 11.3 | 0.7 |
| 1 1 2 | 3.4724 | 25.63 | 2 | 318.3 | 26.1 | 60.4 | 18.1 |
| 2 −2 2 | 3.4387 | 25.89 | 2 | 176.5 | 7.9 | 53.7 | 14.0 |
| 3 1 −3 | 3.3939 | 26.24 | 2 | 239.9 | 14.1 | 12.9 | 0.8 |
| −1 2 2 | 3.3851 | 26.31 | 2 | 296.6 | 21.5 | 62.7 | 18.6 |
| 2 −3 1 | 3.3815 | 26.33 | 2 | 368.8 | 33.2 | 82.2 | 31.8 |
| 1 −1 3 | 3.3792 | 26.35 | 2 | 403.7 | 39.7 | 58.0 | 15.8 |
| 3 2 −2 | 3.3608 | 26.50 | 2 | 183.7 | 8.1 | 60.1 | 16.8 |
| 2 −3 0 | 3.3508 | 26.58 | 2 | 242.4 | 14.0 | 77.0 | 27.4 |
| 2 3 −3 | 3.3487 | 26.60 | 2 | 293.8 | 20.6 | 73.8 | 25.2 |
| 1 2 −4 | 3.2660 | 27.28 | 2 | 198.1 | 8.9 | 77.6 | 26.5 |
| −2 2 2 | 3.2639 | 27.30 | 2 | 665.4 | 100.0 | 107.8 | 51.1 |
| −1 1 3 | 3.2522 | 27.40 | 2 | 528.3 | 62.5 | 104.8 | 47.9 |
| 2 3 −1 | 3.2521 | 27.40 | 2 | 496.6 | 55.2 | 105.7 | 48.7 |
| 2 0 2 | 3.2359 | 27.54 | 2 | 447.0 | 44.3 | 9.1 | 0.4 |
| 3 2 −3 | 3.2342 | 27.56 | 2 | 341.7 | 25.9 | 58.4 | 14.7 |
| −3 2 1 | 3.2240 | 27.65 | 2 | 350.7 | 27.0 | 65.3 | 18.3 |
| −2 1 3 | 3.2065 | 27.80 | 2 | 250.5 | 13.6 | 33.8 | 4.8 |
| 3 −1 1 | 3.2037 | 27.83 | 2 | 542.8 | 63.9 | 128.7 | 70.1 |
| 1 −3 3 | 3.1870 | 27.97 | 2 | 258.7 | 14.3 | 40.6 | 6.9 |
| 3 2 −1 | 3.1837 | 28.00 | 2 | 253.5 | 13.8 | 67.3 | 19.0 |
| 0 4 −2 | 3.1787 | 28.05 | 2 | 480.7 | 49.3 | 95.1 | 37.8 |
| 2 1 −4 | 3.1597 | 28.22 | 2 | 238.1 | 11.9 | 39.2 | 6.3 |
| 0 3 1 | 3.1006 | 28.77 | 2 | 34.6 | 0.2 | 53.3 | 11.3 |
| 0 4 −1 | 3.0905 | 28.87 | 2 | 241.5 | 11.7 | 76.6 | 23.2 |
| 3 −2 1 | 3.0862 | 28.91 | 2 | 601.1 | 72.3 | 159.3 | 100.0 |
| 1 4 −2 | 3.0798 | 28.97 | 2 | 401.1 | 32.0 | 108.3 | 46.0 |
| 1 0 3 | 3.0706 | 29.06 | 2 | 472.3 | 44.1 | 105.9 | 43.8 |
| 1 −4 1 | 3.0336 | 29.42 | 2 | 347.8 | 23.3 | 60.9 | 14.1 |
| 1 −4 2 | 3.0200 | 29.56 | 2 | 632.8 | 76.4 | 122.3 | 56.6 |
| 1 4 −3 | 3.0128 | 29.63 | 2 | 236.6 | 10.6 | 56.8 | 12.1 |
| 2 3 −4 | 2.9845 | 29.91 | 2 | 262.6 | 12.8 | 13.4 | 0.7 |
| 0 3 −4 | 2.9520 | 30.25 | 2 | 260.2 | 12.3 | 53.6 | 10.4 |
| −3 1 3 | 2.9222 | 30.57 | 2 | 323.7 | 18.6 | 80.1 | 22.8 |
| 4 0 −2 | 2.9150 | 30.64 | 2 | 424.8 | 31.9 | 79.1 | 22.1 |
| 1 4 −1 | 2.9127 | 30.67 | 2 | 267.0 | 12.6 | 34.5 | 4.2 |
| 2 0 −4 | 2.9106 | 30.69 | 2 | 408.9 | 29.4 | 64.6 | 14.7 |
| 3 1 −4 | 2.8994 | 30.81 | 2 | 226.1 | 8.9 | 59.3 | 12.3 |
| 1 0 −4 | 2.8963 | 30.85 | 2 | 243.8 | 10.3 | 119.1 | 49.4 |
| 3 2 −4 | 2.8885 | 30.93 | 2 | 538.5 | 50.2 | 124.4 | 53.7 |
| 3 3 −2 | 2.8730 | 31.10 | 2 | 247.1 | 10.4 | 74.7 | 19.2 |
| 4 1 −2 | 2.8722 | 31.11 | 2 | 329.4 | 18.5 | 57.4 | 11.3 |
| 2 3 0 | 2.8510 | 31.35 | 2 | 142.8 | 3.4 | 77.3 | 20.2 |
| −4 1 1 | 2.8479 | 31.39 | 2 | 346.4 | 20.1 | 42.4 | 6.1 |
| 1 −4 0 | 2.8300 | 31.59 | 2 | 434.8 | 31.3 | 68.8 | 15.8 |
| 2 1 2 | 2.8296 | 31.59 | 2 | 274.9 | 12.5 | 40.0 | 5.3 |
| 2 −2 3 | 2.8260 | 31.64 | 2 | 299.7 | 14.8 | 32.6 | 3.5 |
| 2 4 −3 | 2.8057 | 31.87 | 2 | 174.0 | 4.9 | 110.4 | 40.0 |
| 0 4 0 | 2.7992 | 31.95 | 2 | 309.6 | 15.5 | 35.8 | 4.2 |
| 2 4 −2 | 2.7841 | 32.12 | 2 | 464.8 | 34.5 | 69.6 | 15.7 |
| −4 1 2 | 2.7725 | 32.26 | 2 | 272.6 | 11.7 | 63.6 | 13.0 |
| 3 1 1 | 2.7717 | 32.27 | 2 | 337.2 | 17.9 | 74.4 | 17.7 |
| 2 −1 3 | 2.7673 | 32.32 | 2 | 321.5 | 16.3 | 79.4 | 20.2 |
| 3 0 −4 | 2.7318 | 32.76 | 2 | 446.8 | 30.5 | 88.9 | 24.6 |
| 3 −2 2 | 2.7200 | 32.90 | 2 | 291.9 | 12.9 | 81.0 | 20.3 |
| −3 3 1 | 2.7169 | 32.94 | 2 | 452.7 | 31.0 | 70.5 | 15.3 |
| 2 −3 3 | 2.7136 | 32.98 | 2 | 286.1 | 12.3 | 31.8 | 3.1 |
| 3 3 −4 | 2.7045 | 33.10 | 2 | 341.9 | 17.5 | 71.4 | 15.6 |
| −2 2 3 | 2.6806 | 33.40 | 2 | 320.9 | 15.1 | 88.0 | 23.3 |
| 4 2 −2 | 2.6658 | 33.59 | 2 | 277.4 | 11.1 | 45.0 | 6.0 |
| 2 2 −5 | 2.6136 | 34.28 | 2 | 198.6 | 5.5 | 63.6 | 11.6 |
| 1 −1 4 | 2.6120 | 34.30 | 2 | 224.0 | 6.9 | 69.2 | 13.7 |
| −2 1 4 | 2.5661 | 34.94 | 2 | 336.7 | 15.1 | 94.3 | 24.6 |
| 2 0 3 | 2.5658 | 34.94 | 2 | 257.4 | 8.8 | 102.9 | 29.3 |
| 2 3 −5 | 2.5603 | 35.02 | 2 | 347.3 | 15.9 | 23.0 | 1.5 |
| −4 1 3 | 2.5476 | 35.20 | 2 | 234.1 | 7.2 | 69.9 | 13.3 |
| 4 1 −4 | 2.5411 | 35.29 | 2 | 276.4 | 9.9 | 71.7 | 14.0 |
| 0 5 −2 | 2.5400 | 35.31 | 2 | 336.8 | 14.7 | 64.2 | 11.2 |
| 4 1 0 | 2.5292 | 35.46 | 2 | 313.3 | 12.6 | 58.3 | 9.1 |
| 4 2 −1 | 2.5193 | 35.61 | 2 | 229.5 | 6.7 | 125.4 | 42.0 |
| −4 2 2 | 2.5121 | 35.71 | 2 | 480.6 | 29.2 | 130.5 | 45.2 |
| 0 5 −3 | 2.5112 | 35.73 | 2 | 365.5 | 16.9 | 41.9 | 4.7 |
| 2 −4 3 | 2.4819 | 36.16 | 2 | 382.6 | 18.0 | 63.2 | 10.4 |
| 1 −5 2 | 2.4781 | 36.22 | 2 | 235.6 | 6.8 | 69.8 | 12.6 |
| −3 3 2 | 2.4637 | 36.44 | 2 | 129.4 | 2.0 | 88.0 | 19.8 |
| 0 4 1 | 2.4417 | 36.78 | 2 | 200.9 | 4.8 | 78.3 | 15.4 |
| 3 3 −5 | 2.4233 | 37.07 | 2 | 192.6 | 4.3 | 90.4 | 20.3 |
| 1 −5 3 | 2.4032 | 37.39 | 2 | 191.1 | 4.2 | 79.8 | 15.6 |
| 2 0 −5 | 2.3443 | 38.37 | 2 | 457.9 | 22.7 | 68.7 | 11.0 |
| 2 4 0 | 2.3280 | 38.65 | 2 | 352.4 | 13.2 | 35.4 | 2.9 |
| 0 4 −5 | 2.3255 | 38.69 | 2 | 328.2 | 11.4 | 86.9 | 17.3 |
| 2 5 −4 | 2.3052 | 39.04 | 2 | 344.0 | 12.3 | 40.6 | 3.7 |
| 1 4 1 | 2.2684 | 39.70 | 2 | 272.6 | 7.4 | 70.9 | 11.0 |
| 1 −5 4 | 2.2326 | 40.37 | 2 | 110.6 | 1.2 | 85.4 | 15.5 |
| 5 1 −1 | 2.2174 | 40.66 | 2 | 346.7 | 11.4 | 33.0 | 2.3 |
| 0 2 4 | 2.0742 | 43.60 | 2 | 390.1 | 12.4 | 21.3 | 0.8 |
| −2 5 1 | 2.0416 | 44.33 | 2 | 413.1 | 13.4 | 61.8 | 6.9 |
| 0 5 1 | 2.0105 | 45.06 | 2 | 237.0 | 4.2 | 103.8 | 18.9 |
| 6 1 −3 | 1.9385 | 46.83 | 2 | 467.7 | 15.1 | 130.1 | 27.8 |
| 6 0 −4 | 1.8743 | 48.53 | 2 | 274.0 | 4.8 | 88.3 | 12.0 |
| 3 3 2 | 1.8371 | 49.58 | 2 | 441.7 | 11.9 | 108.5 | 17.5 |
| 3 4 1 | 1.8290 | 49.81 | 2 | 290.6 | 5.1 | 92.4 | 12.6 |
| 1 4 −7 | 1.8226 | 50.00 | 2 | 244.1 | 3.6 | 96.1 | 13.6 |
| 3 2 3 | 1.7931 | 50.88 | 2 | 244.6 | 3.4 | 95.1 | 12.9 |
| 3 −6 0 | 1.7866 | 51.08 | 2 | 380.5 | 8.2 | 119.1 | 20.1 |
| 5 5 −5 | 1.7296 | 52.89 | 2 | 359.8 | 6.8 | 97.2 | 12.7 |
| −4 5 2 | 1.7168 | 53.32 | 2 | 383.8 | 7.6 | 109.6 | 15.9 |
| 4 −1 4 | 1.6973 | 53.98 | 2 | 505.7 | 12.8 | 108.3 | 15.2 |
| −7 1 3 | 1.6490 | 55.70 | 2 | 388.6 | 7.0 | 103.4 | 13.2 |
| 7 0 −6 | 1.4957 | 61.99 | 2 | 278.9 | 2.9 | 106.0 | 11.7 |

## Ordering F1-1

DFT's static cell, in P1, has a = 11.611, b = 12.469 and c = 12.934 Å, with α = 115.9°, β = 110.0° and γ = 90.1°. The thermal strain comes from the learned potential's phonons in twelve strained cells. To first order it is the elastic compliance times Σ E·γ/V, where E is a mode's energy with its zero-point part, γ its Grüneisen tensor and V the volume. At 300 K that gives 1.90%, 1.18% and 0.93% along a, b and c. The cell then has a = 11.831, b = 12.616 and c = 13.054 Å, with α = 116.4°, β = 110.0° and γ = 89.7°, which is 3.7% larger in volume. The fractional coordinates are left as DFT's.

### Thermal motion

An atom of mass m has U = Σ E·e·e*/(m·ω²), averaged over the mesh's wave vectors and summed over the branches, where E is a mode's energy with its zero-point part and e the atom's part of its eigenvector. These come from the learned potential's harmonic phonons, on a mesh of 6×6×6. A finite mesh misses a little of the longest waves' motion. At 300 K the distinct sites have the following, in Å², with B = 8π²U for the mean.

| Element and Wyckoff letter | x | y | z | Least U | Middle | Greatest | Mean U | B |
| --- | --- | --- | --- | --- | --- | --- | --- | --- |
| F a | 0.0179 | 0.2466 | 0.2041 | 0.0292 | 0.0377 | 0.0559 | 0.0409 | 3.23 |
| F a | 0.5691 | 0.4715 | 0.6453 | 0.0307 | 0.0426 | 0.0487 | 0.0407 | 3.21 |
| F a | 0.5599 | 0.8966 | 0.0454 | 0.0295 | 0.0350 | 0.0491 | 0.0379 | 2.99 |
| F a | 0.2166 | 0.4310 | 0.4828 | 0.0244 | 0.0290 | 0.0455 | 0.0330 | 2.60 |
| F a | 0.6584 | 0.2554 | 0.2761 | 0.0280 | 0.0385 | 0.0708 | 0.0458 | 3.62 |
| F a | 0.4173 | 0.7119 | 0.7962 | 0.0215 | 0.0402 | 0.0600 | 0.0406 | 3.20 |
| F a | 0.1928 | 0.7073 | 0.2378 | 0.0285 | 0.0319 | 0.0462 | 0.0355 | 2.81 |
| F a | 0.4185 | 0.4434 | 0.3617 | 0.0241 | 0.0307 | 0.0652 | 0.0400 | 3.16 |
| F a | 0.3312 | 0.7610 | 0.5120 | 0.0276 | 0.0378 | 0.0485 | 0.0379 | 3.00 |
| Cl a | 0.6503 | 0.7409 | 0.5771 | 0.0272 | 0.0320 | 0.0396 | 0.0329 | 2.60 |
| Cl a | 0.8036 | 0.1347 | 0.8415 | 0.0338 | 0.0462 | 0.0800 | 0.0533 | 4.21 |
| Cl a | 0.2262 | 0.0466 | 0.4561 | 0.0320 | 0.0345 | 0.0445 | 0.0370 | 2.92 |
| Cl a | 0.3675 | 0.3774 | 0.7483 | 0.0445 | 0.0733 | 0.1191 | 0.0790 | 6.24 |
| Cl a | 0.2376 | 0.6825 | 0.9628 | 0.0247 | 0.0397 | 0.0712 | 0.0452 | 3.57 |
| Cl a | 0.8477 | 0.5854 | 0.1462 | 0.0367 | 0.0532 | 0.0668 | 0.0522 | 4.12 |
| Cl a | 0.8666 | 0.9643 | 0.1750 | 0.0337 | 0.0437 | 0.0712 | 0.0495 | 3.91 |
| Cl a | 0.9306 | 0.5054 | 0.4261 | 0.0244 | 0.0320 | 0.0451 | 0.0338 | 2.67 |
| Cl a | 0.5550 | 0.5068 | 0.1678 | 0.0326 | 0.0342 | 0.0798 | 0.0489 | 3.86 |
| Cl a | 0.0665 | 0.8559 | 0.7167 | 0.0418 | 0.0576 | 0.0641 | 0.0545 | 4.30 |
| Cl a | 0.4739 | 0.1068 | 0.8984 | 0.0326 | 0.0365 | 0.0396 | 0.0362 | 2.86 |
| Cl a | 0.9026 | 0.0114 | 0.4966 | 0.0336 | 0.0374 | 0.0635 | 0.0448 | 3.54 |
| Cl a | 0.1681 | 0.2917 | 0.0213 | 0.0361 | 0.0400 | 0.0852 | 0.0538 | 4.25 |
| Cl a | 0.8779 | 0.6825 | 0.8790 | 0.0402 | 0.0463 | 0.0923 | 0.0596 | 4.70 |
| Cl a | 0.5715 | 0.8486 | 0.3303 | 0.0284 | 0.0414 | 0.0576 | 0.0425 | 3.35 |
| Cl a | 0.6262 | 0.1919 | 0.5362 | 0.0289 | 0.0429 | 0.0566 | 0.0428 | 3.38 |
| Cl a | 0.3248 | 0.0652 | 0.1691 | 0.0262 | 0.0328 | 0.0552 | 0.0380 | 3.00 |
| Cl a | 0.0306 | 0.3908 | 0.7307 | 0.0320 | 0.0381 | 0.0615 | 0.0439 | 3.46 |
| K a | 0.3443 | 0.9045 | 0.9192 | 0.0275 | 0.0316 | 0.0412 | 0.0334 | 2.64 |
| K a | 0.4381 | 0.2798 | 0.1613 | 0.0264 | 0.0296 | 0.0523 | 0.0361 | 2.85 |
| K a | 0.3983 | 0.6352 | 0.3282 | 0.0252 | 0.0284 | 0.0523 | 0.0353 | 2.79 |
| K a | 0.6321 | 0.0524 | 0.2668 | 0.0254 | 0.0359 | 0.0653 | 0.0422 | 3.33 |
| K a | 0.4247 | 0.6021 | 0.5807 | 0.0219 | 0.0287 | 0.0319 | 0.0275 | 2.17 |
| Rb a | 0.8145 | 0.7327 | 0.4235 | 0.0272 | 0.0297 | 0.0535 | 0.0368 | 2.91 |
| Rb a | 0.1342 | 0.8782 | 0.1628 | 0.0278 | 0.0334 | 0.0373 | 0.0328 | 2.59 |
| Rb a | 0.1730 | 0.5844 | 0.6764 | 0.0213 | 0.0379 | 0.0517 | 0.0370 | 2.92 |
| Rb a | 0.0539 | 0.5221 | 0.0161 | 0.0292 | 0.0382 | 0.0502 | 0.0392 | 3.09 |
| Rb a | 0.3733 | 0.2803 | 0.4464 | 0.0250 | 0.0320 | 0.0395 | 0.0322 | 2.54 |
| Rb a | 0.6809 | 0.4588 | 0.4846 | 0.0264 | 0.0329 | 0.0500 | 0.0364 | 2.88 |
| Cs a | 0.4992 | 0.9850 | 0.6033 | 0.0301 | 0.0373 | 0.0403 | 0.0359 | 2.83 |
| Cs a | 0.7566 | 0.2961 | 0.1234 | 0.0288 | 0.0328 | 0.0488 | 0.0368 | 2.91 |
| Cs a | 0.0132 | 0.2387 | 0.4237 | 0.0266 | 0.0282 | 0.0610 | 0.0386 | 3.05 |
| Cs a | 0.1923 | 0.1455 | 0.7397 | 0.0328 | 0.0351 | 0.0524 | 0.0401 | 3.17 |
| Cs a | 0.6712 | 0.8947 | 0.8745 | 0.0279 | 0.0343 | 0.0756 | 0.0459 | 3.63 |
| Au a | 0.8559 | 0.0699 | 0.6706 | 0.0286 | 0.0312 | 0.0424 | 0.0341 | 2.69 |
| Au a | 0.4605 | 0.4444 | 0.9587 | 0.0303 | 0.0506 | 0.0770 | 0.0526 | 4.16 |
| Au a | 0.8477 | 0.7740 | 0.1585 | 0.0300 | 0.0332 | 0.0591 | 0.0408 | 3.22 |
| Au a | 0.9674 | 0.7724 | 0.7973 | 0.0312 | 0.0372 | 0.0656 | 0.0447 | 3.53 |
| Au a | 0.4113 | 0.7616 | 0.1415 | 0.0241 | 0.0319 | 0.0391 | 0.0317 | 2.50 |
| Au a | 0.8297 | 0.2917 | 0.6415 | 0.0268 | 0.0300 | 0.0431 | 0.0333 | 2.63 |
| Tl a | 0.6687 | 0.4279 | 0.8034 | 0.0288 | 0.0378 | 0.0888 | 0.0518 | 4.09 |
| Tl a | 0.5551 | 0.6877 | 0.9686 | 0.0288 | 0.0340 | 0.0467 | 0.0365 | 2.88 |
| Tl a | 0.1254 | 0.4537 | 0.3000 | 0.0249 | 0.0328 | 0.0616 | 0.0398 | 3.14 |
| Tl a | 0.1312 | 0.7899 | 0.4124 | 0.0241 | 0.0346 | 0.0376 | 0.0321 | 2.53 |
| Tl a | 0.0516 | 0.0937 | 0.0244 | 0.0291 | 0.0372 | 0.0538 | 0.0400 | 3.16 |

| T (K) | Mean U of F | Mean U of Cl | Mean U of K | Mean U of Rb | Mean U of Cs | Mean U of Au | Mean U of Tl |
| --- | --- | --- | --- | --- | --- | --- | --- |
| 0 | 0.0061 | 0.0051 | 0.0045 | 0.0033 | 0.0029 | 0.0024 | 0.0024 |
| 100 | 0.0147 | 0.0166 | 0.0125 | 0.0123 | 0.0134 | 0.0134 | 0.0135 |
| 200 | 0.0267 | 0.0317 | 0.0236 | 0.0239 | 0.0264 | 0.0264 | 0.0268 |
| 300 | 0.0391 | 0.0471 | 0.0349 | 0.0357 | 0.0395 | 0.0395 | 0.0400 |
| 400 | 0.0518 | 0.0626 | 0.0464 | 0.0475 | 0.0526 | 0.0527 | 0.0534 |
| 600 | 0.0772 | 0.0937 | 0.0693 | 0.0712 | 0.0788 | 0.0790 | 0.0800 |
| 900 | 0.1156 | 0.1403 | 0.1038 | 0.1068 | 0.1181 | 0.1184 | 0.1200 |

### The strongest X-ray line, worked through

For 0 2 −3, d = 4.0091 Å, so 2θ = 22.16° and sin θ/λ = 0.1247 per Å. Each element's sum is over its atoms in the calculated cell of 54, and holds their phases and thermal factors.

| Element | f (electrons) | Sum, real part | Imaginary part |
| --- | --- | --- | --- |
| F | 7.96 | 1.828 | −3.462 |
| Cl | 14.44 | −9.330 | −8.926 |
| K | 16.00 | 0.275 | 2.800 |
| Rb | 32.80 | 1.027 | 3.708 |
| Cs | 48.99 | 2.288 | 3.917 |
| Au | 73.39 | 3.253 | 1.717 |
| Tl | 74.95 | −0.677 | 1.972 |

Adding f times each sum gives |F| = 523.2 electrons. The line's strength is |F|² times the number of equivalent reflections, 2, times the Lorentz and polarisation factor (1 + cos²2θ)/(sin²θ·cos θ) = 51.3. Neutrons have the same form without the factor 1 + cos²2θ.

### Lines

From 2θ = 3.1° to 70°, 1081 distinct reflections reach 1% of the strongest for X-rays or for neutrons. These are the 150 strongest. Reflections that overlap are listed apart.

| h k l | d (Å) | 2θ (°) | Equivalents | X-ray F (electrons) | X-ray strength (strongest = 100) | Neutron F (fm) | Neutron strength (strongest = 100) |
| --- | --- | --- | --- | --- | --- | --- | --- |
| 0 1 0 | 11.1300 | 7.94 | 2 | 104.1 | 32.0 | 21.9 | 28.7 |
| 1 0 0 | 10.9483 | 8.07 | 2 | 140.9 | 56.7 | 5.6 | 1.8 |
| 0 0 1 | 10.8232 | 8.16 | 2 | 114.6 | 36.7 | 6.5 | 2.4 |
| 0 1 −1 | 10.6649 | 8.28 | 2 | 180.2 | 87.9 | 21.7 | 25.8 |
| 1 −1 0 | 8.5892 | 10.29 | 2 | 107.8 | 20.3 | 12.4 | 5.4 |
| 1 1 −1 | 8.5752 | 10.31 | 2 | 180.6 | 56.9 | 24.1 | 20.6 |
| 1 1 0 | 7.2027 | 12.28 | 2 | 185.0 | 41.9 | 14.5 | 5.3 |
| 1 −1 1 | 6.9555 | 12.72 | 2 | 236.0 | 63.5 | 1.6 | 0.1 |
| 1 0 1 | 6.5547 | 13.50 | 2 | 294.8 | 87.8 | 16.2 | 5.4 |
| −1 1 1 | 6.5215 | 13.57 | 2 | 164.4 | 27.0 | 11.5 | 2.7 |
| 0 1 1 | 6.3984 | 13.83 | 2 | 214.1 | 44.1 | 18.6 | 6.8 |
| 1 1 −2 | 6.3250 | 13.99 | 2 | 164.6 | 25.5 | 6.2 | 0.7 |
| 0 2 −1 | 6.3004 | 14.05 | 2 | 161.2 | 24.2 | 19.7 | 7.5 |
| 0 1 −2 | 6.1332 | 14.43 | 2 | 171.0 | 25.8 | 17.5 | 5.6 |
| 2 0 −1 | 5.8605 | 15.11 | 2 | 175.1 | 24.6 | 23.7 | 9.4 |
| 1 0 −2 | 5.8028 | 15.26 | 2 | 264.3 | 55.0 | 28.4 | 13.2 |
| 0 2 0 | 5.5650 | 15.91 | 2 | 199.6 | 28.8 | 11.8 | 2.1 |
| 0 2 −2 | 5.3325 | 16.61 | 2 | 174.9 | 20.3 | 21.8 | 6.6 |
| 1 2 −2 | 5.2386 | 16.91 | 2 | 208.9 | 27.9 | 20.9 | 5.9 |
| 2 1 −2 | 4.9942 | 17.75 | 2 | 223.8 | 28.9 | 29.2 | 10.3 |
| 2 0 −2 | 4.8833 | 18.15 | 2 | 159.1 | 14.0 | 14.5 | 2.4 |
| 1 −1 2 | 4.7215 | 18.78 | 2 | 274.2 | 38.7 | 12.4 | 1.7 |
| 1 2 0 | 4.6447 | 19.09 | 2 | 219.4 | 23.9 | 7.4 | 0.6 |
| 2 1 0 | 4.6046 | 19.26 | 2 | 194.5 | 18.5 | 22.5 | 5.2 |
| 2 −1 1 | 4.5068 | 19.68 | 2 | 251.0 | 29.4 | 26.3 | 6.9 |
| −1 2 1 | 4.3566 | 20.37 | 2 | 299.1 | 38.9 | 41.1 | 15.7 |
| 1 2 −3 | 4.1851 | 21.21 | 2 | 251.7 | 25.3 | 24.0 | 4.9 |
| 0 3 −1 | 4.1617 | 21.33 | 2 | 218.4 | 18.9 | 23.7 | 4.8 |
| 0 3 −2 | 4.0860 | 21.73 | 2 | 248.4 | 23.5 | 35.6 | 10.3 |
| 2 1 −3 | 4.0107 | 22.15 | 2 | 178.4 | 11.6 | 50.0 | 19.7 |
| 0 2 −3 | 4.0091 | 22.16 | 2 | 523.2 | 100.0 | 42.9 | 14.5 |
| 1 −3 1 | 3.9561 | 22.46 | 2 | 174.1 | 10.8 | 63.0 | 30.4 |
| 3 0 −1 | 3.9395 | 22.55 | 2 | 298.4 | 31.4 | 60.0 | 27.4 |
| 1 0 −3 | 3.8929 | 22.83 | 2 | 224.8 | 17.3 | 36.7 | 10.0 |
| 3 0 −2 | 3.7568 | 23.66 | 2 | 361.9 | 41.7 | 14.1 | 1.4 |
| 2 0 −3 | 3.7313 | 23.83 | 2 | 279.1 | 24.4 | 67.9 | 31.6 |
| 3 1 −2 | 3.7300 | 23.84 | 2 | 218.4 | 15.0 | 46.4 | 14.7 |
| 1 −3 0 | 3.7161 | 23.93 | 2 | 249.2 | 19.3 | 32.7 | 7.3 |
| 0 3 0 | 3.7100 | 23.97 | 2 | 407.6 | 51.5 | 66.2 | 29.6 |
| 3 1 −1 | 3.6943 | 24.07 | 2 | 284.5 | 24.9 | 23.7 | 3.8 |
| 3 −1 0 | 3.6619 | 24.29 | 2 | 221.9 | 14.8 | 53.2 | 18.7 |
| 3 0 0 | 3.6494 | 24.37 | 2 | 310.7 | 28.9 | 37.1 | 9.0 |
| 2 1 1 | 3.6200 | 24.57 | 2 | 412.8 | 50.1 | 51.2 | 16.9 |
| 0 0 3 | 3.6077 | 24.66 | 2 | 163.7 | 7.8 | 49.3 | 15.6 |
| 1 2 1 | 3.6056 | 24.67 | 2 | 385.5 | 43.3 | 23.6 | 3.6 |
| 2 2 0 | 3.6014 | 24.70 | 2 | 269.2 | 21.1 | 60.2 | 23.1 |
| 0 3 −3 | 3.5550 | 25.03 | 2 | 282.9 | 22.7 | 18.8 | 2.2 |
| 1 1 2 | 3.4954 | 25.46 | 2 | 280.4 | 21.5 | 59.1 | 21.0 |
| 2 −2 2 | 3.4778 | 25.59 | 2 | 123.8 | 4.1 | 47.0 | 13.2 |
| 1 −2 3 | 3.4498 | 25.80 | 2 | 221.2 | 13.0 | 42.2 | 10.5 |
| −3 1 2 | 3.4103 | 26.11 | 2 | 253.8 | 16.7 | 32.0 | 5.9 |
| 1 −1 3 | 3.4076 | 26.13 | 2 | 385.9 | 38.5 | 60.0 | 20.7 |
| 2 −3 1 | 3.3954 | 26.22 | 2 | 318.0 | 25.9 | 75.0 | 32.1 |
| −1 2 2 | 3.3799 | 26.35 | 2 | 233.5 | 13.8 | 47.0 | 12.5 |
| 3 1 −3 | 3.3796 | 26.35 | 2 | 269.7 | 18.5 | 27.9 | 4.4 |
| 2 −3 0 | 3.3546 | 26.55 | 2 | 336.3 | 28.3 | 81.2 | 36.7 |
| 3 2 −2 | 3.3513 | 26.58 | 2 | 170.6 | 7.3 | 51.4 | 14.7 |
| 2 3 −3 | 3.3098 | 26.92 | 2 | 321.6 | 25.1 | 66.3 | 23.8 |
| 2 0 2 | 3.2774 | 27.19 | 2 | 430.8 | 44.1 | 7.9 | 0.3 |
| −2 2 2 | 3.2607 | 27.33 | 2 | 642.1 | 96.9 | 98.6 | 51.2 |
| 3 −1 1 | 3.2533 | 27.39 | 2 | 626.7 | 91.8 | 137.8 | 99.5 |
| −1 1 3 | 3.2504 | 27.42 | 2 | 507.0 | 60.0 | 101.6 | 54.0 |
| 1 2 −4 | 3.2475 | 27.44 | 2 | 162.7 | 6.2 | 80.6 | 33.9 |
| −3 2 1 | 3.2411 | 27.50 | 2 | 348.4 | 28.2 | 61.7 | 19.8 |
| 2 3 −1 | 3.2363 | 27.54 | 2 | 520.8 | 62.7 | 105.6 | 57.8 |
| 3 2 −3 | 3.2125 | 27.75 | 2 | 371.7 | 31.4 | 63.1 | 20.4 |
| 1 −3 3 | 3.1931 | 27.92 | 2 | 279.5 | 17.5 | 54.1 | 14.8 |
| 3 2 −1 | 3.1903 | 27.94 | 2 | 292.4 | 19.2 | 83.2 | 34.9 |
| 0 4 −2 | 3.1502 | 28.31 | 2 | 466.8 | 47.5 | 106.3 | 55.6 |
| 2 1 −4 | 3.1417 | 28.39 | 2 | 265.0 | 15.2 | 38.6 | 7.3 |
| 3 −2 1 | 3.1265 | 28.53 | 2 | 568.3 | 69.3 | 143.6 | 100.0 |
| 1 0 3 | 3.0955 | 28.82 | 2 | 448.9 | 42.3 | 102.5 | 50.0 |
| 0 3 1 | 3.0913 | 28.86 | 2 | 53.4 | 0.6 | 53.9 | 13.8 |
| 0 4 −1 | 3.0653 | 29.11 | 2 | 345.9 | 24.6 | 80.1 | 29.9 |
| 1 3 −4 | 3.0603 | 29.16 | 2 | 256.8 | 13.5 | 30.0 | 4.2 |
| 1 4 −2 | 3.0463 | 29.29 | 2 | 419.2 | 35.6 | 98.7 | 44.9 |
| 1 −4 1 | 3.0189 | 29.57 | 2 | 333.6 | 22.1 | 56.5 | 14.5 |
| 1 −4 2 | 3.0088 | 29.67 | 2 | 618.8 | 75.6 | 128.9 | 74.8 |
| 1 4 −3 | 2.9777 | 29.98 | 2 | 225.9 | 9.8 | 68.0 | 20.4 |
| 2 2 1 | 2.9609 | 30.16 | 2 | 270.9 | 14.0 | 37.2 | 6.0 |
| 4 0 −1 | 2.9306 | 30.48 | 2 | 307.4 | 17.6 | 72.4 | 22.5 |
| 4 0 −2 | 2.9303 | 30.48 | 2 | 394.7 | 29.0 | 70.4 | 21.2 |
| −3 1 3 | 2.9198 | 30.59 | 2 | 267.1 | 13.2 | 56.8 | 13.7 |
| 2 0 −4 | 2.9014 | 30.79 | 2 | 422.0 | 32.4 | 76.9 | 24.8 |
| 1 0 −4 | 2.8946 | 30.87 | 2 | 213.5 | 8.3 | 96.6 | 39.0 |
| 3 1 −4 | 2.8831 | 30.99 | 2 | 317.8 | 18.1 | 86.8 | 31.2 |
| 4 1 −2 | 2.8826 | 31.00 | 2 | 274.3 | 13.5 | 42.0 | 7.3 |
| −4 1 1 | 2.8762 | 31.07 | 2 | 379.2 | 25.7 | 34.8 | 5.0 |
| 3 2 −4 | 2.8649 | 31.19 | 2 | 496.1 | 43.6 | 121.9 | 60.9 |
| 3 3 −2 | 2.8589 | 31.26 | 2 | 228.5 | 9.2 | 75.6 | 23.4 |
| 2 −2 3 | 2.8569 | 31.28 | 2 | 296.3 | 15.5 | 30.4 | 3.8 |
| 2 1 2 | 2.8568 | 31.29 | 2 | 321.1 | 18.2 | 40.8 | 6.8 |
| 2 3 0 | 2.8492 | 31.37 | 2 | 148.1 | 3.8 | 76.7 | 23.8 |
| 3 2 0 | 2.8337 | 31.55 | 2 | 202.9 | 7.1 | 61.5 | 15.2 |
| 1 −4 0 | 2.8165 | 31.74 | 2 | 392.7 | 26.3 | 70.6 | 19.7 |
| 3 1 1 | 2.8030 | 31.90 | 2 | 302.9 | 15.5 | 66.2 | 17.2 |
| 2 −1 3 | 2.8008 | 31.93 | 2 | 305.7 | 15.7 | 71.3 | 20.0 |
| −4 1 2 | 2.7872 | 32.09 | 2 | 190.4 | 6.0 | 57.9 | 13.0 |
| 4 1 −3 | 2.7775 | 32.20 | 2 | 203.2 | 6.8 | 64.3 | 16.0 |
| 2 4 −3 | 2.7728 | 32.26 | 2 | 191.2 | 6.0 | 113.5 | 49.6 |
| 2 4 −2 | 2.7583 | 32.43 | 2 | 457.2 | 34.1 | 64.2 | 15.7 |
| 3 −2 2 | 2.7580 | 32.44 | 2 | 320.3 | 16.7 | 86.2 | 28.3 |
| 4 0 0 | 2.7371 | 32.69 | 2 | 258.1 | 10.7 | 71.2 | 19.0 |
| −3 3 1 | 2.7237 | 32.86 | 2 | 430.1 | 29.3 | 76.7 | 21.9 |
| 3 0 −4 | 2.7224 | 32.87 | 2 | 489.7 | 37.9 | 102.7 | 39.2 |
| 0 0 4 | 2.7058 | 33.08 | 2 | 253.9 | 10.1 | 62.4 | 14.3 |
| 3 3 −4 | 2.6773 | 33.44 | 2 | 380.8 | 22.1 | 52.1 | 9.8 |
| −2 2 3 | 2.6766 | 33.45 | 2 | 312.1 | 14.8 | 89.7 | 29.0 |
| 4 2 −2 | 2.6691 | 33.55 | 2 | 298.0 | 13.4 | 51.0 | 9.3 |
| 1 −1 4 | 2.6311 | 34.05 | 2 | 253.8 | 9.4 | 78.3 | 21.4 |
| 2 0 3 | 2.5943 | 34.55 | 2 | 165.2 | 3.9 | 87.3 | 25.8 |
| −2 1 4 | 2.5615 | 35.00 | 2 | 371.1 | 19.0 | 101.4 | 34.0 |
| 2 3 −5 | 2.5368 | 35.35 | 2 | 309.1 | 12.9 | 33.4 | 3.6 |
| 4 2 −1 | 2.5321 | 35.42 | 2 | 150.4 | 3.0 | 108.2 | 37.9 |
| 4 1 −4 | 2.5320 | 35.42 | 2 | 281.2 | 10.6 | 66.9 | 14.5 |
| −4 2 2 | 2.5227 | 35.56 | 2 | 519.7 | 36.0 | 140.8 | 63.7 |
| 0 5 −2 | 2.5175 | 35.63 | 2 | 339.2 | 15.3 | 66.2 | 14.0 |
| 2 −4 3 | 2.4919 | 36.01 | 2 | 406.8 | 21.5 | 63.6 | 12.7 |
| 0 5 −3 | 2.4893 | 36.05 | 2 | 354.8 | 16.3 | 45.8 | 6.6 |
| −3 3 2 | 2.4643 | 36.43 | 2 | 173.6 | 3.8 | 93.1 | 26.7 |
| 0 4 1 | 2.4328 | 36.92 | 2 | 238.1 | 7.0 | 97.0 | 28.2 |
| 3 4 −2 | 2.4126 | 37.24 | 2 | 335.2 | 13.5 | 56.3 | 9.4 |
| 3 3 −5 | 2.3994 | 37.45 | 2 | 218.5 | 5.7 | 75.1 | 16.5 |
| 1 −5 3 | 2.3931 | 37.55 | 2 | 206.1 | 5.0 | 82.6 | 19.9 |
| 3 −2 3 | 2.3722 | 37.90 | 2 | 184.6 | 4.0 | 76.1 | 16.6 |
| 2 4 0 | 2.3223 | 38.74 | 2 | 394.1 | 17.1 | 39.6 | 4.3 |
| 0 4 −5 | 2.3172 | 38.83 | 2 | 375.5 | 15.5 | 90.2 | 22.3 |
| 2 5 −4 | 2.2771 | 39.54 | 2 | 387.6 | 15.8 | 56.6 | 8.5 |
| 4 2 −5 | 2.2589 | 39.88 | 2 | 172.3 | 3.1 | 70.2 | 12.9 |
| 1 −5 4 | 2.2267 | 40.48 | 2 | 212.5 | 4.5 | 93.2 | 22.1 |
| 2 3 −6 | 2.1665 | 41.65 | 2 | 70.0 | 0.5 | 73.4 | 13.0 |
| 2 0 4 | 2.1266 | 42.47 | 2 | 300.2 | 8.1 | 82.2 | 15.8 |
| 2 1 −6 | 2.0814 | 43.44 | 2 | 348.4 | 10.4 | 84.2 | 15.9 |
| 4 2 1 | 2.0480 | 44.19 | 2 | 325.1 | 8.7 | 76.0 | 12.6 |
| −2 5 1 | 2.0353 | 44.48 | 2 | 394.6 | 12.6 | 65.7 | 9.3 |
| 0 5 1 | 2.0023 | 45.25 | 2 | 227.7 | 4.0 | 101.5 | 21.5 |
| 6 1 −3 | 1.9469 | 46.61 | 2 | 571.6 | 23.8 | 138.5 | 38.1 |
| 5 2 0 | 1.9264 | 47.14 | 2 | 416.9 | 12.4 | 96.0 | 18.0 |
| 1 5 1 | 1.8950 | 47.97 | 2 | 317.7 | 6.9 | 82.7 | 12.9 |
| 5 4 −3 | 1.8830 | 48.29 | 2 | 466.3 | 14.6 | 64.4 | 7.8 |
| 3 3 2 | 1.8477 | 49.28 | 2 | 377.1 | 9.1 | 102.5 | 19.0 |
| 3 4 1 | 1.8332 | 49.69 | 2 | 288.4 | 5.2 | 91.9 | 15.0 |
| 1 4 −7 | 1.8149 | 50.23 | 2 | 293.9 | 5.3 | 100.8 | 17.8 |
| 1 6 −6 | 1.8148 | 50.23 | 2 | 177.8 | 1.9 | 87.6 | 13.4 |
| 3 2 3 | 1.8082 | 50.43 | 2 | 293.2 | 5.2 | 106.8 | 19.8 |
| 3 −6 0 | 1.7840 | 51.16 | 2 | 426.0 | 10.7 | 119.8 | 24.4 |
| 4 −1 4 | 1.7206 | 53.19 | 2 | 478.7 | 12.4 | 103.6 | 17.1 |
| −4 5 2 | 1.7169 | 53.32 | 2 | 370.1 | 7.4 | 108.6 | 18.7 |
| −7 1 3 | 1.6602 | 55.29 | 2 | 334.4 | 5.5 | 94.1 | 13.2 |
| 7 0 −6 | 1.4949 | 62.03 | 2 | 337.4 | 4.3 | 125.0 | 19.6 |

## Limits

As a test, six supercells were drawn from the harmonic phonons' own distribution of displacements, with zero-point motion. This is the rms force that the harmonic constants miss in them, as a share of the whole, at the first of 100, 300 and 600 K where it passes 40%. The test's supercell is smaller than the phonons', and has harmonic constants of its own. A large share need not shift an element's mean frequency much.

| T (K) | All atoms of ordering F1-176 | Rb | Cs | Cl | Au | F | Tl | K |
| --- | --- | --- | --- | --- | --- | --- | --- | --- |
| 300 | 63% | 47% | 53% | 55% | 33% | 76% | 83% | 54% |

| T (K) | All atoms of ordering F1-1 | F | Cl | K | Rb | Cs | Au | Tl |
| --- | --- | --- | --- | --- | --- | --- | --- | --- |
| 300 | 45% | 50% | 44% | 54% | 54% | 49% | 31% | 43% |

Texture, absorption, anomalous scattering and diffuse scattering are left out. Each ordering is periodic, so lines that come only from its order would be weaker, broader or absent in a disordered sample. In ordering F1-176 63% of the rms force at 300 K isn't harmonic, so its values at that temperature and above are rough. In ordering F1-1 45% of the rms force at 300 K isn't harmonic, so its values at that temperature and above are rough. No separate long-range electric term is added to the phonons, so the splitting of longitudinal from transverse optical modes is missing at Γ and rough near it.
